# Bound pairs of defects: BaSrHgPbO4, polymorph F1

The nominal charges in BaSrHgPbO4 are Ba +2, Sr +2, Hg +2, Pb +2 and O -2.

Defects of opposite charge attract, and two antisites that undo each other can sit side by side. So the cheapest neutral exchanges or pairs of vacancies were put in one cell and relaxed, the first on its chosen site and the second on the nearest site of its kind. A vacancy near its own interstitial wasn't tried. Such a pair may heal, but where it doesn't it can be much cheaper than the two apart. Such a cell is neutral, but its dipole still meets its images. That is taken away as for two point charges, of the size that the two have when apart, in the static permittivity, and half of it joins the error bar, taken at their nominal charges if those are larger.

The supercell of 56 atoms, the settings of VASP's r²SCAN+rVV10, the formation energy and the crystal's chemical potentials are those of the native point defects. There the perfect cell's energy was −1291.8194 eV, and HSE06's band edges gave E_v = 1.495 eV and a gap of 3.29 eV.

## The Ba-on-Sr antisite with the Sr-on-Ba antisite

The two sites are 3.78 Å apart in the perfect crystal. VASP printed this energy after each step of the relaxation, in eV, and then these last iterations.

```
   1 F= -.12908629E+04 E0= -.12908629E+04  d E =-.490113E-34
   1 F= -.12912875E+04 E0= -.12912875E+04  d E =-.129129E+04
   2 F= -.12913880E+04 E0= -.12913880E+04  d E =-.129139E+04
   3 F= -.12914473E+04 E0= -.12914473E+04  d E =-.129145E+04
   4 F= -.12915142E+04 E0= -.12915142E+04  d E =-.129151E+04
   5 F= -.12915246E+04 E0= -.12915246E+04  d E =-.129152E+04
   6 F= -.12915371E+04 E0= -.12915371E+04  d E =-.129154E+04
   7 F= -.12915376E+04 E0= -.12915376E+04  d E =-.129154E+04
   8 F= -.12915452E+04 E0= -.12915452E+04  d E =-.129155E+04
   9 F= -.12915449E+04 E0= -.12915449E+04  d E =-.129154E+04
  10 F= -.12915462E+04 E0= -.12915462E+04  d E =-.129155E+04
  11 F= -.12915459E+04 E0= -.12915459E+04  d E =-.129155E+04
  12 F= -.12915466E+04 E0= -.12915466E+04  d E =-.129155E+04
   1 F= -.12915460E+04 E0= -.12915460E+04  d E =-.625231E-41

       N       E                     dE             d eps       ncg     rms          rms(c)
...
DAV:   2    -0.129157013976E+04    0.54390E-01   -0.25215E-01   580   0.151E+00    0.930E-01
DAV:   3    -0.129154742057E+04    0.22719E-01   -0.74772E-02   672   0.102E+00    0.436E-01
DAV:   4    -0.129154647976E+04    0.94081E-03   -0.33701E-02   736   0.627E-01    0.275E-01
DAV:   5    -0.129154622032E+04    0.25944E-03   -0.80888E-03   720   0.255E-01    0.133E-01
DAV:   6    -0.129154607458E+04    0.14573E-03   -0.14096E-03   536   0.120E-01    0.736E-02
DAV:   7    -0.129154601371E+04    0.60872E-04   -0.30888E-04   360   0.765E-02
   1 F= -.12915460E+04 E0= -.12915460E+04  d E =-.625231E-41

  free  energy   TOTEN  =     -1291.54601371 eV
  energy  without entropy=    -1291.54601371  energy(sigma->0) =    -1291.54601371
```

With the other k-point the same atoms gave this.

```
   1 F= -.12917495E+04 E0= -.12917495E+04  d E =-.111785E-12
```

Among the native defects, the two relaxed states gave these values.

| State | E_defect − E_perfect (eV) | Far atoms' constant (V) | E_corr (eV) | E_f against the pure elements, at E_F = 0 (eV) |
|---|---|---|---|---|
| Ba-on-Sr antisite at 0 | −10.747 | 0.000 | 0.000 | 0.61 |
| Sr-on-Ba antisite at 0 | 10.993 | 0.000 | 0.000 | −0.37 |

The pair's cell lies −1291.5460 − (−1291.8194) = 0.273 eV from the perfect one, and its largest force ended at 0.048 eV/Å. The relaxation and the second sampling of k took 22 min of wall time on 16 CPU cores. Far apart the two are cheapest at charges 0 and 0, where they cost (−10.747) + (0.000) + (10.993) + (0.000) = 0.246 eV, counting each one's difference and its correction. Their binding energy is 0.246 − (0.273) = −0.03 ± 0.01 eV, where a positive value means that they attract. The error bar covers the k-points, the corrections and the three relaxations, and leaves out strain between images and the functional. An exchange adds and removes nothing, so the pair costs 0.27 eV under any conditions.

## The Ba-on-Pb antisite with the Pb-on-Ba antisite

The two sites are 3.66 Å apart in the perfect crystal. VASP printed this energy after each step of the relaxation, in eV, and then these last iterations.

```
   1 F= -.12893734E+04 E0= -.12893734E+04  d E =-.374844E-12
   1 F= -.12907004E+04 E0= -.12907004E+04  d E =-.129070E+04
   2 F= -.12902637E+04 E0= -.12902637E+04  d E =-.129026E+04
   3 F= -.12910307E+04 E0= -.12910307E+04  d E =-.129103E+04
   4 F= -.12912499E+04 E0= -.12912499E+04  d E =-.129125E+04
   5 F= -.12912598E+04 E0= -.12912598E+04  d E =-.129126E+04
   6 F= -.12912999E+04 E0= -.12912999E+04  d E =-.129130E+04
   7 F= -.12913001E+04 E0= -.12913001E+04  d E =-.129130E+04
   8 F= -.12913153E+04 E0= -.12913153E+04  d E =-.129132E+04
   9 F= -.12913121E+04 E0= -.12913121E+04  d E =-.129131E+04
  10 F= -.12913182E+04 E0= -.12913182E+04  d E =-.129132E+04
  11 F= -.12913161E+04 E0= -.12913161E+04  d E =-.129132E+04
  12 F= -.12913193E+04 E0= -.12913193E+04  d E =-.129132E+04
   1 F= -.12913189E+04 E0= -.12913189E+04  d E =-.998306E-18

       N       E                     dE             d eps       ncg     rms          rms(c)
...
DAV:   3    -0.129132466601E+04    0.34305E-01   -0.10275E-01   688   0.128E+00    0.583E-01
DAV:   4    -0.129132021823E+04    0.44478E-02   -0.65878E-02   728   0.966E-01    0.395E-01
DAV:   5    -0.129131968201E+04    0.53622E-03   -0.15069E-02   728   0.358E-01    0.199E-01
DAV:   6    -0.129131898822E+04    0.69379E-03   -0.42373E-03   592   0.219E-01    0.104E-01
DAV:   7    -0.129131889415E+04    0.94073E-04   -0.13104E-03   664   0.125E-01    0.731E-02
DAV:   8    -0.129131890265E+04   -0.85047E-05   -0.96548E-04   464   0.973E-02
   1 F= -.12913189E+04 E0= -.12913189E+04  d E =-.998306E-18

  free  energy   TOTEN  =     -1291.31890265 eV
  energy  without entropy=    -1291.31890265  energy(sigma->0) =    -1291.31890265
```

With the other k-point the same atoms gave this.

```
   1 F= -.12914696E+04 E0= -.12914696E+04  d E =-.327360E-38
```

Among the native defects, the two relaxed states gave these values.

| State | E_defect − E_perfect (eV) | Far atoms' constant (V) | E_corr (eV) | E_f against the pure elements, at E_F = 0 (eV) |
|---|---|---|---|---|
| Ba-on-Pb antisite at 0 | 27.146 | 0.000 | 0.000 | −2.56 |
| Pb-on-Ba antisite at 0 | −26.420 | 0.000 | 0.000 | 3.29 |

The pair's cell lies −1291.3189 − (−1291.8194) = 0.500 eV from the perfect one, and its largest force ended at 0.038 eV/Å. The relaxation and the second sampling of k took 23 min of wall time on 16 CPU cores. Far apart the two are cheapest at charges 0 and 0, where they cost (27.146) + (0.000) + (−26.420) + (0.000) = 0.727 eV, counting each one's difference and its correction. Their binding energy is 0.727 − (0.500) = 0.23 ± 0.05 eV, where a positive value means that they attract. The error bar covers the k-points, the corrections and the three relaxations, and leaves out strain between images and the functional. An exchange adds and removes nothing, so the pair costs 0.50 eV under any conditions.

## The Pb-on-Sr antisite with the Sr-on-Pb antisite

The two sites are 3.91 Å apart in the perfect crystal. VASP printed this energy after each step of the relaxation, in eV, and then these last iterations.

```
   1 F= -.12898711E+04 E0= -.12898711E+04  d E =-.193852E-21
   1 F= -.12901556E+04 E0= -.12901556E+04  d E =-.129016E+04
   2 F= -.12902970E+04 E0= -.12902970E+04  d E =-.129030E+04
   3 F= -.12904453E+04 E0= -.12904453E+04  d E =-.129045E+04
   4 F= -.12904751E+04 E0= -.12904751E+04  d E =-.129048E+04
   5 F= -.12905297E+04 E0= -.12905297E+04  d E =-.129053E+04
   6 F= -.12905345E+04 E0= -.12905345E+04  d E =-.129053E+04
   7 F= -.12905549E+04 E0= -.12905549E+04  d E =-.129055E+04
   8 F= -.12905529E+04 E0= -.12905529E+04  d E =-.129055E+04
   9 F= -.12905595E+04 E0= -.12905595E+04  d E =-.129056E+04
  10 F= -.12905581E+04 E0= -.12905581E+04  d E =-.129056E+04
  11 F= -.12905611E+04 E0= -.12905611E+04  d E =-.129056E+04
   1 F= -.12905603E+04 E0= -.12905603E+04  d E =-.188653E-19

       N       E                     dE             d eps       ncg     rms          rms(c)
...
DAV:   3    -0.129055996979E+04    0.44463E-01   -0.18241E-01   656   0.154E+00    0.511E-01
DAV:   4    -0.129056118273E+04   -0.12129E-02   -0.55197E-02   680   0.722E-01    0.367E-01
DAV:   5    -0.129056058632E+04    0.59641E-03   -0.17091E-02   704   0.360E-01    0.190E-01
DAV:   6    -0.129056044809E+04    0.13824E-03   -0.22348E-03   616   0.168E-01    0.120E-01
DAV:   7    -0.129056031804E+04    0.13005E-03   -0.10424E-03   488   0.121E-01    0.434E-02
DAV:   8    -0.129056034825E+04   -0.30219E-04   -0.50960E-04   448   0.672E-02
   1 F= -.12905603E+04 E0= -.12905603E+04  d E =-.188653E-19

  free  energy   TOTEN  =     -1290.56034825 eV
  energy  without entropy=    -1290.56034825  energy(sigma->0) =    -1290.56034825
```

With the other k-point the same atoms gave this.

```
   1 F= -.12906161E+04 E0= -.12906161E+04  d E =-.235013E-16
```

Among the native defects, the two relaxed states gave these values.

| State | E_defect − E_perfect (eV) | Far atoms' constant (V) | E_corr (eV) | E_f against the pure elements, at E_F = 0 (eV) |
|---|---|---|---|---|
| Pb-on-Sr antisite at 0 | −36.964 | 0.000 | 0.000 | 4.10 |
| Sr-on-Pb antisite at 0 | 38.247 | 0.000 | 0.000 | −2.82 |

The pair's cell lies −1290.5603 − (−1291.8194) = 1.259 eV from the perfect one, and its largest force ended at 0.051 eV/Å. The relaxation and the second sampling of k took 15 min of wall time on 16 CPU cores. Far apart the two are cheapest at charges 0 and 0, where they cost (−36.964) + (0.000) + (38.247) + (0.000) = 1.283 eV, counting each one's difference and its correction. Their binding energy is 1.283 − (1.259) = 0.02 ± 0.03 eV, where a positive value means that they attract. The error bar covers the k-points, the corrections and the three relaxations, and leaves out strain between images and the functional. An exchange adds and removes nothing, so the pair costs 1.26 eV under any conditions.

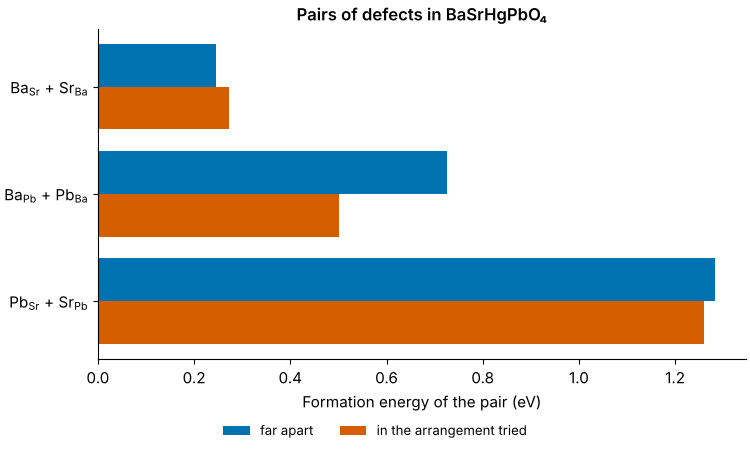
Each neutral pair's formation energy with its two defects far apart, and with the second on the nearest site of its kind to the first one's chosen site, which needn't be the closest pair in the crystal. The difference is their binding energy. A subscript is the site.

One arrangement of each pair was tried: the first defect on its chosen site, and the second on the nearest to that, which needn't be its own best. Another may bind more strongly.
